# Absorption with the atoms in motion: MgAlAt5, polymorph S5

The nominal charges in MgAlAt5 are Mg +2, Al +3 and At -1.

## Absorption with the atoms in motion, of MgAlAt5 in polymorph S5

Structure: S5 (P1), 28 atoms

Displacing a supercell's atoms lets light drive transitions that the static crystal forbids, by momentum or by symmetry, and it shifts and smears the allowed ones. So the independent-particle spectrum of the main supercell of 56 atoms, from the calculation of the gap against temperature, is compared at rest and as displaced for 300 K. Each is VASP's, in r²SCAN+rVV10 at the held density, on a 3×3×2 mesh of 9 distinct wave vectors, with Gaussians of 0.1 eV. It is used up to 5.23 eV, within which the empty bands cover every transition. The density comes from one wave vector and the mesh need not have the crystal's symmetry, so directions that should be alike can differ a little.

### At rest

The least gap on the mesh is 1.9389 eV. VASP printed these diagonal components:

```
  frequency dependent IMAGINARY DIELECTRIC FUNCTION (independent particle, no local field effects) density-density
     E(ev)      X         Y         Z
    1.000000    0.000000    0.000000    0.000000
    1.100000    0.000000    0.000000    0.000000
    1.200000    0.000000    0.000000    0.000000
    1.300000    0.000000    0.000000    0.000000
    1.400000    0.000000    0.000000    0.000000
    1.500000    0.000000    0.000000    0.000000
    1.600000    0.000002    0.000000    0.000000
    1.700000    0.000561    0.000005    0.000007
    1.800000    0.024351    0.001034    0.000286
    1.900000    0.143536    0.032196    0.001687
    2.000000    0.114893    0.136146    0.001355
    2.100000    0.012540    0.078189    0.000151
    2.200000    0.002614    0.007208    0.000024
    2.300000    0.038525    0.029828    0.000242
    2.400000    0.145055    0.121629    0.001429
    2.500000    0.148016    0.085986    0.014352
    2.600000    0.355547    0.080345    0.105770
    2.700000    1.093166    0.293326    0.275543
    2.800000    1.435406    0.756259    0.490594
    2.900000    1.155712    1.045163    0.452849
    3.000000    0.625713    0.699152    0.316774
    3.100000    0.911760    0.683513    0.985818
    3.200000    1.518735    1.243661    1.445486
    3.300000    1.831253    1.416311    1.459898
    3.400000    1.673262    1.030244    1.628383
    3.500000    1.945715    1.395433    1.681756
    3.600000    2.004631    2.001783    1.851279
    3.700000    1.955434    2.195309    1.943717
    3.800000    2.662273    2.031569    2.177305
    3.900000    2.890503    2.660593    2.494249
    4.000000    2.285693    2.703755    2.962097
    4.100000    2.272746    2.127072    3.735733
    4.200000    3.012869    2.533343    3.818130
    4.300000    3.800031    2.899678    4.248173
    4.400000    3.228336    2.833893    4.718596
    4.500000    3.581725    3.713453    4.419847
    4.600000    4.505869    4.069278    4.566727
    4.700000    4.659479    4.643629    5.013040
    4.800000    5.013433    5.060730    5.578405
    4.900000    5.727673    6.458277    6.287167
    5.000000    7.755750    7.952973    6.828175
    5.100000    7.561007    8.008502    6.878538
    5.200000    7.459768    7.315261    6.988156
```

### At 300 K, pattern 1, forward

The least gap on the mesh is 1.6225 eV. VASP printed these diagonal components:

```
  frequency dependent IMAGINARY DIELECTRIC FUNCTION (independent particle, no local field effects) density-density
     E(ev)      X         Y         Z
    1.000000    0.000000    0.000000    0.000000
    1.100000    0.000000    0.000000    0.000000
    1.200000    0.000000    0.000000    0.000000
    1.300000    0.000007    0.000000    0.000000
    1.400000    0.001686    0.000059    0.000028
    1.500000    0.052822    0.002003    0.000863
    1.600000    0.225564    0.018202    0.003744
    1.700000    0.137627    0.093644    0.002790
    1.800000    0.019759    0.104542    0.001000
    1.900000    0.019174    0.028469    0.001973
    2.000000    0.127734    0.083459    0.012844
    2.100000    0.192809    0.115843    0.023589
    2.200000    0.189085    0.113523    0.057035
    2.300000    0.289933    0.168538    0.109674
    2.400000    0.518772    0.283531    0.154332
    2.500000    1.142453    0.595372    0.288259
    2.600000    1.101576    0.680213    0.499735
    2.700000    0.751251    0.533880    0.483809
    2.800000    0.972434    0.745242    0.707654
    2.900000    1.361614    1.244441    1.154882
    3.000000    1.467822    1.301363    1.428580
    3.100000    1.493502    1.219320    1.813601
    3.200000    1.727684    1.485379    2.165998
    3.300000    1.899616    1.867595    2.350152
    3.400000    2.023107    1.916007    2.285814
    3.500000    2.338784    2.084709    2.441118
    3.600000    2.605535    2.438210    2.860173
    3.700000    2.626132    2.531476    3.165932
    3.800000    2.587326    2.510950    3.268339
    3.900000    2.817665    2.584140    3.496320
    4.000000    3.023896    2.659224    3.621483
    4.100000    3.211847    2.782326    3.863903
    4.200000    3.369885    3.227480    4.318297
    4.300000    3.678819    3.684720    4.644896
    4.400000    4.114240    3.948767    4.959618
    4.500000    4.398830    4.311679    5.118516
    4.600000    4.654294    4.773911    5.375352
    4.700000    5.045272    5.416102    5.745749
    4.800000    5.763348    6.224086    5.985143
    4.900000    6.712061    6.615075    6.110111
    5.000000    7.027822    6.627189    6.355309
    5.100000    6.912761    6.675419    6.501844
    5.200000    7.118630    7.061784    6.751563
```

### At 300 K, pattern 1, reversed

The least gap on the mesh is 1.8079 eV. VASP printed these diagonal components:

```
  frequency dependent IMAGINARY DIELECTRIC FUNCTION (independent particle, no local field effects) density-density
     E(ev)      X         Y         Z
    1.000000    0.000000    0.000000    0.000000
    1.100000    0.000000    0.000000    0.000000
    1.200000    0.000000    0.000000    0.000000
    1.300000    0.000000    0.000000    0.000000
    1.400000    0.000000    0.000000    0.000000
    1.500000    0.000012    0.000000    0.000000
    1.600000    0.002099    0.000074    0.000010
    1.700000    0.049056    0.003181    0.000232
    1.800000    0.156037    0.045272    0.000941
    1.900000    0.068602    0.134788    0.001077
    2.000000    0.009950    0.062783    0.000701
    2.100000    0.061205    0.043839    0.004543
    2.200000    0.119616    0.080204    0.010538
    2.300000    0.125629    0.106573    0.023383
    2.400000    0.195370    0.147661    0.053878
    2.500000    0.568432    0.192521    0.136197
    2.600000    1.236580    0.371457    0.338718
    2.700000    1.080777    0.632979    0.467756
    2.800000    0.754233    0.667445    0.607985
    2.900000    1.021869    0.771638    0.887824
    3.000000    1.445377    1.139643    1.123783
    3.100000    1.502213    1.416708    1.318868
    3.200000    1.747850    1.451719    1.660814
    3.300000    1.940822    1.518210    1.906561
    3.400000    1.993410    1.695697    1.997818
    3.500000    2.094285    2.000781    1.992777
    3.600000    2.274579    1.997433    2.040090
    3.700000    2.484510    2.063103    2.327703
    3.800000    2.462832    2.333157    2.685455
    3.900000    2.469692    2.589311    2.979626
    4.000000    2.768533    2.483094    3.140985
    4.100000    3.160309    2.398149    3.470975
    4.200000    3.293559    2.750596    3.985035
    4.300000    3.513309    3.224506    4.276254
    4.400000    3.725155    3.612993    4.401399
    4.500000    4.122920    3.958850    4.567408
    4.600000    4.477704    4.326021    4.948533
    4.700000    4.840629    4.956736    5.201676
    4.800000    5.126736    5.389899    5.250505
    4.900000    5.414179    5.953669    5.551480
    5.000000    6.413317    6.935741    5.831832
    5.100000    6.908173    7.108034    6.111039
    5.200000    6.874994    7.277192    6.628590
```

### At 300 K, pattern 2, forward

The least gap on the mesh is 1.7440 eV. VASP printed these diagonal components:

```
  frequency dependent IMAGINARY DIELECTRIC FUNCTION (independent particle, no local field effects) density-density
     E(ev)      X         Y         Z
    1.000000    0.000000    0.000000    0.000000
    1.100000    0.000000    0.000000    0.000000
    1.200000    0.000000    0.000000    0.000000
    1.300000    0.000000    0.000000    0.000000
    1.400000    0.000001    0.000000    0.000000
    1.500000    0.000438    0.000020    0.000011
    1.600000    0.021100    0.002627    0.000543
    1.700000    0.138020    0.046093    0.003732
    1.800000    0.122682    0.109979    0.003746
    1.900000    0.017778    0.037631    0.000761
    2.000000    0.041862    0.032068    0.002309
    2.100000    0.105555    0.091625    0.010323
    2.200000    0.109068    0.099733    0.037871
    2.300000    0.178271    0.110466    0.078681
    2.400000    0.271935    0.114983    0.099429
    2.500000    0.500383    0.167140    0.196009
    2.600000    1.034996    0.457763    0.471089
    2.700000    1.052324    0.780458    0.521183
    2.800000    0.916200    0.732744    0.685426
    2.900000    1.018411    0.789960    0.937526
    3.000000    1.299529    0.995220    1.114764
    3.100000    1.546099    1.161692    1.548736
    3.200000    1.824155    1.391459    1.832629
    3.300000    2.003473    1.513822    1.844335
    3.400000    2.200276    1.608282    1.882121
    3.500000    2.359666    1.835642    2.000994
    3.600000    2.507695    2.115357    2.265981
    3.700000    2.735118    2.209853    2.549331
    3.800000    3.007676    2.249319    2.983383
    3.900000    2.881482    2.244996    3.382945
    4.000000    2.788175    2.447537    3.818621
    4.100000    2.980995    2.739857    4.109373
    4.200000    3.138515    2.893768    4.249051
    4.300000    3.506401    3.050049    4.389332
    4.400000    3.983655    3.393021    4.607542
    4.500000    4.269063    3.826930    5.014283
    4.600000    4.701248    4.205211    5.223673
    4.700000    4.988899    4.835881    5.243459
    4.800000    5.294469    5.757660    5.703120
    4.900000    5.850025    6.068064    6.326329
    5.000000    6.480212    6.194633    6.754422
    5.100000    6.718768    6.645458    7.124549
    5.200000    6.978004    7.070412    7.279240
```

### At 300 K, pattern 2, reversed

The least gap on the mesh is 1.8411 eV. VASP printed these diagonal components:

```
  frequency dependent IMAGINARY DIELECTRIC FUNCTION (independent particle, no local field effects) density-density
     E(ev)      X         Y         Z
    1.000000    0.000000    0.000000    0.000000
    1.100000    0.000000    0.000000    0.000000
    1.200000    0.000000    0.000000    0.000000
    1.300000    0.000000    0.000000    0.000000
    1.400000    0.000000    0.000000    0.000000
    1.500000    0.000002    0.000000    0.000000
    1.600000    0.000750    0.000056    0.000000
    1.700000    0.034029    0.005163    0.000025
    1.800000    0.209926    0.087222    0.000225
    1.900000    0.176695    0.231739    0.000398
    2.000000    0.021591    0.088677    0.000152
    2.100000    0.036363    0.029419    0.001349
    2.200000    0.255012    0.163908    0.015154
    2.300000    0.469054    0.200001    0.064273
    2.400000    0.668941    0.193416    0.173702
    2.500000    1.242598    0.457685    0.350093
    2.600000    1.454843    0.825586    0.473713
    2.700000    1.230790    0.941956    0.627752
    2.800000    1.167991    0.997715    0.802001
    2.900000    1.351903    1.329348    1.099869
    3.000000    1.632868    1.454206    1.464136
    3.100000    1.756066    1.331199    1.818491
    3.200000    1.960255    1.445398    2.056453
    3.300000    1.865004    1.752962    2.105885
    3.400000    1.963359    1.987838    2.204448
    3.500000    2.147279    2.103452    2.421243
    3.600000    2.348310    2.273092    2.628024
    3.700000    2.428194    2.536060    2.839374
    3.800000    2.335972    2.401938    3.047786
    3.900000    2.605758    2.278679    3.001001
    4.000000    3.027539    2.512439    3.090544
    4.100000    3.184133    2.794796    3.250827
    4.200000    3.353554    3.043401    3.530782
    4.300000    3.681165    3.492617    4.120500
    4.400000    3.907883    4.029787    4.742189
    4.500000    4.194227    4.527181    5.357432
    4.600000    4.519892    5.130141    5.598367
    4.700000    4.852494    5.641750    5.824052
    4.800000    5.219132    6.293804    6.158968
    4.900000    5.833460    6.666495    6.157744
    5.000000    6.689038    6.918434    6.277087
    5.100000    7.133279    7.195935    6.477300
    5.200000    6.874311    7.376220    6.554110
```

### The onset and the weight

VASP's data file has the same curves more finely. Averaged over the three directions, over steps of 0.02 eV, and over each pair of arrangements, they are:

```
E (eV), at rest, pattern 1, pattern 2
1.38 0.0000 0.0001 0.0000
1.40 0.0000 0.0003 0.0000
1.42 0.0000 0.0007 0.0000
1.44 0.0000 0.0015 0.0000
1.46 0.0000 0.0030 0.0000
1.48 0.0000 0.0055 0.0000
1.50 0.0000 0.0094 0.0001
1.52 0.0000 0.0147 0.0002
1.54 0.0000 0.0212 0.0005
1.56 0.0000 0.0285 0.0011
1.58 0.0000 0.0356 0.0023
1.60 0.0000 0.0415 0.0043
1.62 0.0000 0.0455 0.0075
1.64 0.0000 0.0474 0.0124
1.66 0.0000 0.0478 0.0191
1.68 0.0001 0.0476 0.0277
1.70 0.0002 0.0478 0.0379
1.72 0.0005 0.0489 0.0491
1.74 0.0011 0.0508 0.0607
1.76 0.0024 0.0529 0.0717
1.78 0.0048 0.0543 0.0813
1.80 0.0087 0.0545 0.0888
1.82 0.0147 0.0533 0.0935
1.84 0.0231 0.0509 0.0947
1.86 0.0338 0.0479 0.0924
1.88 0.0462 0.0449 0.0864
1.90 0.0591 0.0424 0.0774
1.92 0.0710 0.0409 0.0665
1.94 0.0803 0.0407 0.0550
1.96 0.0859 0.0421 0.0446
1.98 0.0871 0.0452 0.0364
2.00 0.0839 0.0496 0.0313
2.02 0.0766 0.0549 0.0295
2.04 0.0664 0.0604 0.0305
2.06 0.0543 0.0655 0.0339
2.08 0.0419 0.0698 0.0391
2.10 0.0304 0.0736 0.0459
2.12 0.0207 0.0772 0.0546
2.14 0.0132 0.0808 0.0656
2.16 0.0080 0.0849 0.0793
2.18 0.0048 0.0896 0.0955
2.20 0.0034 0.0950 0.1135
2.22 0.0035 0.1014 0.1316
2.24 0.0051 0.1088 0.1485
2.26 0.0086 0.1172 0.1627
2.28 0.0144 0.1268 0.1742
2.30 0.0230 0.1374 0.1834
2.32 0.0345 0.1490 0.1919
2.34 0.0485 0.1624 0.2015
2.36 0.0635 0.1784 0.2140
2.38 0.0778 0.1989 0.2311
2.40 0.0891 0.2261 0.2542
2.42 0.0956 0.2619 0.2844
2.44 0.0967 0.3073 0.3226
2.46 0.0933 0.3616 0.3693
2.48 0.0877 0.4228 0.4242
2.50 0.0831 0.4871 0.4859
2.52 0.0829 0.5501 0.5521
2.54 0.0906 0.6069 0.6192
2.56 0.1084 0.6533 0.6831
2.58 0.1384 0.6860 0.7396
2.60 0.1814 0.7038 0.7856
2.62 0.2376 0.7075 0.8194
2.64 0.3060 0.7001 0.8414
2.66 0.3842 0.6862 0.8535
2.68 0.4684 0.6709 0.8584
2.70 0.5538 0.6589 0.8590
2.72 0.6358 0.6538 0.8578
2.74 0.7113 0.6584 0.8574
2.76 0.7793 0.6742 0.8601
2.78 0.8401 0.7024 0.8684
2.80 0.8935 0.7432 0.8842
2.82 0.9365 0.7961 0.9092
2.84 0.9631 0.8592 0.9434
2.86 0.9657 0.9293 0.9861
2.88 0.9390 1.0022 1.0351
2.90 0.8832 1.0733 1.0879
2.92 0.8056 1.1388 1.1415
2.94 0.7192 1.1959 1.1935
2.96 0.6393 1.2441 1.2419
2.98 0.5794 1.2840 1.2861
3.00 0.5494 1.3175 1.3266
3.02 0.5537 1.3467 1.3648
3.04 0.5922 1.3737 1.4024
3.06 0.6608 1.4005 1.4413
3.08 0.7530 1.4290 1.4828
3.10 0.8608 1.4610 1.5272
3.12 0.9764 1.4985 1.5742
3.14 1.0929 1.5426 1.6225
3.16 1.2051 1.5931 1.6697
3.18 1.3092 1.6487 1.7135
3.20 1.4017 1.7065 1.7513
3.22 1.4788 1.7626 1.7815
3.24 1.5365 1.8133 1.8042
3.26 1.5710 1.8559 1.8209
3.28 1.5809 1.8891 1.8343
3.30 1.5681 1.9134 1.8478
3.32 1.5386 1.9305 1.8644
3.34 1.5016 1.9431 1.8858
3.36 1.4678 1.9545 1.9121
3.38 1.4470 1.9678 1.9423
3.40 1.4453 1.9857 1.9744
3.42 1.4647 2.0100 2.0071
3.44 1.5027 2.0410 2.0397
3.46 1.5541 2.0774 2.0728
3.48 1.6128 2.1174 2.1075
3.50 1.6743 2.1588 2.1449
3.52 1.7358 2.2002 2.1853
3.54 1.7960 2.2416 2.2279
3.56 1.8538 2.2835 2.2715
3.58 1.9068 2.3261 2.3145
3.60 1.9519 2.3693 2.3563
3.62 1.9857 2.4114 2.3966
3.64 2.0069 2.4503 2.4359
3.66 2.0175 2.4839 2.4746
3.68 2.0233 2.5112 2.5127
3.70 2.0322 2.5329 2.5495
3.72 2.0520 2.5510 2.5837
3.74 2.0880 2.5686 2.6138
3.76 2.1416 2.5884 2.6385
3.78 2.2106 2.6125 2.6573
3.80 2.2908 2.6416 2.6708
3.82 2.3769 2.6753 2.6806
3.84 2.4642 2.7120 2.6890
3.86 2.5478 2.7501 2.6987
3.88 2.6220 2.7875 2.7126
3.90 2.6804 2.8226 2.7330
3.92 2.7166 2.8542 2.7615
3.94 2.7272 2.8818 2.7986
3.96 2.7139 2.9057 2.8435
3.98 2.6844 2.9275 2.8941
4.00 2.6511 2.9498 2.9474
4.02 2.6265 2.9753 3.0006
4.04 2.6197 3.0067 3.0511
4.06 2.6336 3.0459 3.0973
4.08 2.6661 3.0932 3.1389
4.10 2.7125 3.1483 3.1765
4.12 2.7690 3.2100 3.2115
4.14 2.8356 3.2767 3.2459
4.16 2.9149 3.3468 3.2821
4.18 3.0103 3.4186 3.3224
4.20 3.1223 3.4908 3.3686
4.22 3.2467 3.5624 3.4223
4.24 3.3740 3.6329 3.4837
4.26 3.4910 3.7023 3.5526
4.28 3.5850 3.7704 3.6276
4.30 3.6471 3.8369 3.7068
4.32 3.6743 3.9012 3.7882
4.34 3.6708 3.9623 3.8698
4.36 3.6470 4.0200 3.9507
4.38 3.6166 4.0744 4.0307
4.40 3.5950 4.1270 4.1108
4.42 3.5958 4.1795 4.1919
4.44 3.6280 4.2336 4.2749
4.46 3.6945 4.2906 4.3599
4.48 3.7905 4.3506 4.4460
4.50 3.9053 4.4131 4.5313
4.52 4.0251 4.4777 4.6140
4.54 4.1370 4.5440 4.6922
4.56 4.2332 4.6123 4.7652
4.58 4.3127 4.6838 4.8328
4.60 4.3804 4.7596 4.8963
4.62 4.4449 4.8408 4.9573
4.64 4.5139 4.9272 5.0185
4.66 4.5920 5.0174 5.0827
4.68 4.6791 5.1093 5.1529
4.70 4.7721 5.2009 5.2317
4.72 4.8662 5.2903 5.3205
4.74 4.9573 5.3770 5.4189
4.76 5.0439 5.4609 5.5242
4.78 5.1285 5.5426 5.6321
4.80 5.2186 5.6233 5.7374
4.82 5.3264 5.7040 5.8357
4.84 5.4662 5.7863 5.9247
4.86 5.6500 5.8721 6.0049
4.88 5.8829 5.9630 6.0788
4.90 6.1596 6.0598 6.1505
4.92 6.4646 6.1612 6.2235
4.94 6.7754 6.2642 6.3003
4.96 7.0672 6.3638 6.3816
4.98 7.3172 6.4542 6.4664
5.00 7.5079 6.5308 6.5522
5.02 7.6284 6.5907 6.6356
5.04 7.6761 6.6339 6.7129
5.06 7.6568 6.6632 6.7809
5.08 7.5850 6.6841 6.8374
5.10 7.4823 6.7032 6.8819
5.12 7.3739 6.7272 6.9159
5.14 7.2836 6.7619 6.9430
5.16 7.2295 6.8106 6.9674
5.18 7.2206 6.8747 6.9930
5.20 7.2567 6.9528 7.0223
```

Each is summed from zero, a row standing for 0.01 eV on either side, and the table gives the photon energy by which the area reaches each value. Areas are used since the mesh leaves spikes in the curve itself.

| Area under ε₂ from zero (eV) | Reached at rest by (eV) | At 300 K, pattern 1 (eV) | At 300 K, pattern 2 (eV) | Shift (meV) |
| --- | --- | --- | --- | --- |
| 0.01 | 1.986 | 1.751 | 1.818 | −202 ± 34 |
| 0.03 | 2.454 | 2.125 | 2.165 | −309 ± 20 |
| 0.1 | 2.732 | 2.501 | 2.489 | −237 ± 6 |
| 0.3 | 2.970 | 2.803 | 2.754 | −192 ± 24 |
| 1 | 3.527 | 3.306 | 3.275 | −237 ± 16 |
| 3 | 4.310 | 4.105 | 4.089 | −213 ± 8 |

The area in each window, in eV, shows how the motion changes the absorption there.

| Window (eV) | At rest | At 300 K |
| --- | --- | --- |
| 1.0 to 1.5 | 0.0000 | 0.0002 ± 0.0002 |
| 1.5 to 2.0 | 0.0112 | 0.0220 ± 0.0005 |
| 2.0 to 2.5 | 0.0229 | 0.0802 ± 0.0026 |
| 2.5 to 3.0 | 0.2832 | 0.4315 ± 0.0219 |
| 3.0 to 3.5 | 0.6358 | 0.8818 ± 0.0018 |
| 3.5 to 4.0 | 1.1158 | 1.2889 ± 0.0040 |
| 4.0 to 4.5 | 1.6289 | 1.8179 ± 0.0089 |
| 4.5 to 5.0 | 2.6224 | 2.7335 ± 0.0222 |

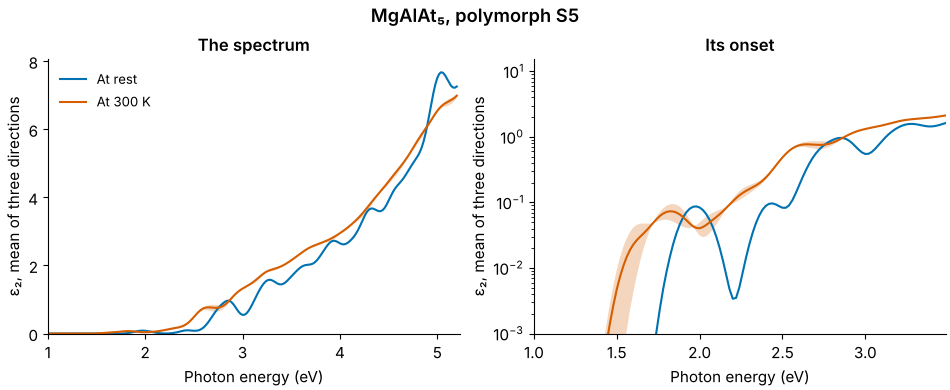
The imaginary part of the permittivity in a supercell of 56 atoms, at rest and displaced as at 300 K, on a linear and a logarithmic scale. The shading spans the two pairs of arrangements. Both curves have the same Gaussian smearing of 0.1 eV.

### Limits

The mesh's least gap at rest is 1.94 eV, against 1.83 eV at the wave vectors where the gap's shift is followed. A mesh this coarse can leave false peaks in either curve, and no finer one was tried.

The smallest areas can follow the smearing's tail and each arrangement's outermost levels, whose least gaps on the mesh are 1.62, 1.81, 1.74 and 1.84 eV. Those depend on the supercell's size, so these shifts aren't the gap's.

Electrons and holes don't interact, the gap is that of r²SCAN+rVV10, and spin–orbit coupling, thermal expansion and polar waves longer than the supercell are left out.

The bars are half the difference between two pairs of arrangements, and at least one in the last digit. They cover sampling alone, and two pairs can agree by chance.

The displacements are those of PET-MAD's harmonic phonons, and DFT's restoring work on them is 1.27 times the harmonic one.

### Wall time and hardware

VASP, r²SCAN+rVV10, self-consistent density and optical spectrum of a supercell of 56 atoms: a median of 107 min of wall time each (49 to 128 over 5 runs, to the nearest minute), on 60 virtual x86-64 CPUs of shared hosts, with one rank on each or on every other one
